# Thermoelectric transport: KRbTa3AuO9, polymorph S25

The bands are VASP's, in r²SCAN, with a Hubbard U where the polymorph has one.

The nominal charges in KRbTa3AuO9 are K +1, Rb +1, Ta +5, Au +1 and O -2.

## Thermoelectric transport in KRbTa3AuO9 (S25)

The values are those of state S25, which stands for the polymorph. The bands, and any rates of scattering, are those of the calculation of the carriers.

### From the bands alone

The Seebeck coefficient S is the mean entropy that a carrier takes with it, over its charge. It depends on how the time between collisions changes with energy, and not on its size, so with few carriers, all of one kind, the bands nearly settle it. Rigid bands are filled to each doping. Two simple models show how much it hangs on the scattering: one time for all carriers, and a rate in proportion to the density of states, as sound waves give. σ/τ is the conductivity for each second of that one time. A mean S is tr(σS)/tr σ, in which each direction counts by its conductivity, so off-diagonal terms can put it outside the three entries shown. The second model's rate can turn the sign of S, which is that model's doing and no prediction. Where heat excites about as many carriers as the doping gives, electrons and holes cancel in S, which then hangs on the gap and on the ratio of their times.

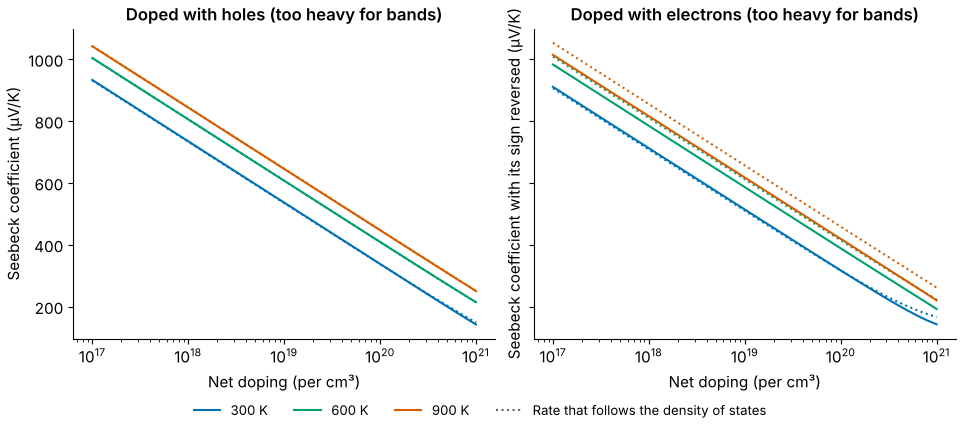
The Seebeck coefficient of KRbTa3AuO9 (S25) from its bands alone, for grains side by side. Solid lines give every carrier the same time between collisions, and dotted ones a rate of scattering in proportion to the density of states. Where the carriers are too heavy for bands, the values are only formal.

With holes, which are too heavy for band transport, so that these are formal values, BoltzTraP2's sums give the following, with S in μV/K:

| T (K) | Net doping per cm³ | Fermi level into the band (eV) | S xx | S yy | S zz | Mean S | Mean S in the second model | σ/τ (S/(m s)) |
| --- | --- | --- | --- | --- | --- | --- | --- | --- |
| 300 | 10¹⁷ | −0.244 | +942 | +928 | +947 | +933 | +932 | 7.33×10¹³ |
| 300 | 3×10¹⁷ | −0.216 | +847 | +834 | +853 | +838 | +837 | 2.20×10¹⁴ |
| 300 | 10¹⁸ | −0.185 | +743 | +730 | +749 | +735 | +733 | 7.33×10¹⁴ |
| 300 | 3×10¹⁸ | −0.156 | +649 | +635 | +654 | +640 | +638 | 2.20×10¹⁵ |
| 300 | 10¹⁹ | −0.125 | +545 | +532 | +551 | +536 | +535 | 7.31×10¹⁵ |
| 300 | 3×10¹⁹ | −0.097 | +450 | +437 | +456 | +442 | +440 | 2.18×10¹⁶ |
| 300 | 10²⁰ | −0.065 | +347 | +333 | +353 | +338 | +337 | 7.16×10¹⁶ |
| 300 | 3×10²⁰ | −0.035 | +253 | +237 | +260 | +243 | +245 | 2.05×10¹⁷ |
| 300 | 10²¹ | +0.003 | +153 | +131 | +165 | +142 | +149 | 5.81×10¹⁷ |
| 600 | 10¹⁷ | −0.526 | +1024 | +988 | +1036 | +1004 | +1004 | 4.70×10¹³ |
| 600 | 3×10¹⁷ | −0.470 | +929 | +894 | +942 | +909 | +909 | 1.41×10¹⁴ |
| 600 | 10¹⁸ | −0.407 | +825 | +790 | +838 | +806 | +805 | 4.70×10¹⁴ |
| 600 | 3×10¹⁸ | −0.351 | +731 | +695 | +743 | +711 | +711 | 1.41×10¹⁵ |
| 600 | 10¹⁹ | −0.288 | +627 | +591 | +640 | +607 | +607 | 4.70×10¹⁵ |
| 600 | 3×10¹⁹ | −0.231 | +532 | +497 | +545 | +513 | +512 | 1.41×10¹⁶ |
| 600 | 10²⁰ | −0.168 | +429 | +393 | +442 | +409 | +409 | 4.65×10¹⁶ |
| 600 | 3×10²⁰ | −0.110 | +336 | +299 | +348 | +315 | +315 | 1.37×10¹⁷ |
| 600 | 10²¹ | −0.041 | +236 | +196 | +248 | +214 | +214 | 4.27×10¹⁷ |
| 900 | 10¹⁷ | −0.823 | +1059 | +1027 | +1074 | +1042 | +1043 | 3.73×10¹³ |
| 900 | 3×10¹⁷ | −0.738 | +964 | +933 | +979 | +947 | +948 | 1.12×10¹⁴ |
| 900 | 10¹⁸ | −0.644 | +860 | +829 | +875 | +844 | +844 | 3.73×10¹⁴ |
| 900 | 3×10¹⁸ | −0.559 | +765 | +734 | +781 | +749 | +749 | 1.12×10¹⁵ |
| 900 | 10¹⁹ | −0.466 | +662 | +631 | +677 | +645 | +646 | 3.73×10¹⁵ |
| 900 | 3×10¹⁹ | −0.380 | +567 | +536 | +582 | +551 | +551 | 1.12×10¹⁶ |
| 900 | 10²⁰ | −0.286 | +463 | +432 | +479 | +447 | +447 | 3.71×10¹⁶ |
| 900 | 3×10²⁰ | −0.199 | +369 | +338 | +384 | +353 | +353 | 1.10×10¹⁷ |
| 900 | 10²¹ | −0.099 | +266 | +235 | +281 | +250 | +250 | 3.53×10¹⁷ |

With four different tenths of the k-points left out of the fit, the mean S at 300 K and 10¹⁹ holes per cm³ is +535.8, +535.8, +536.0 and +535.6.

With electrons, which are too heavy for band transport, so that these are formal values, BoltzTraP2's sums give the following, with S in μV/K:

| T (K) | Net doping per cm³ | Fermi level into the band (eV) | S xx | S yy | S zz | Mean S | Mean S in the second model | σ/τ (S/(m s)) |
| --- | --- | --- | --- | --- | --- | --- | --- | --- |
| 300 | 10¹⁷ | −0.232 | −933 | −891 | −908 | −911 | −906 | 1.14×10¹⁴ |
| 300 | 3×10¹⁷ | −0.204 | −839 | −797 | −814 | −816 | −812 | 3.43×10¹⁴ |
| 300 | 10¹⁸ | −0.173 | −735 | −693 | −710 | −712 | −708 | 1.14×10¹⁵ |
| 300 | 3×10¹⁸ | −0.145 | −640 | −598 | −615 | −618 | −613 | 3.43×10¹⁵ |
| 300 | 10¹⁹ | −0.113 | −537 | −494 | −512 | −514 | −510 | 1.14×10¹⁶ |
| 300 | 3×10¹⁹ | −0.085 | −443 | −400 | −417 | −420 | −416 | 3.39×10¹⁶ |
| 300 | 10²⁰ | −0.053 | −341 | −296 | −314 | −317 | −317 | 1.10×10¹⁷ |
| 300 | 3×10²⁰ | −0.022 | −252 | −200 | −222 | −226 | −233 | 3.08×10¹⁷ |
| 300 | 10²¹ | +0.020 | −169 | −93 | −133 | −142 | −166 | 8.45×10¹⁷ |
| 600 | 10¹⁷ | −0.501 | −993 | −961 | −978 | −983 | −1009 | 9.19×10¹³ |
| 600 | 3×10¹⁷ | −0.444 | −899 | −866 | −883 | −888 | −914 | 2.76×10¹⁴ |
| 600 | 10¹⁸ | −0.382 | −795 | −762 | −779 | −785 | −810 | 9.19×10¹⁴ |
| 600 | 3×10¹⁸ | −0.325 | −700 | −668 | −685 | −690 | −715 | 2.76×10¹⁵ |
| 600 | 10¹⁹ | −0.262 | −597 | −564 | −581 | −586 | −612 | 9.18×10¹⁵ |
| 600 | 3×10¹⁹ | −0.205 | −502 | −469 | −486 | −492 | −517 | 2.75×10¹⁶ |
| 600 | 10²⁰ | −0.142 | −398 | −366 | −383 | −388 | −414 | 9.12×10¹⁶ |
| 600 | 3×10²⁰ | −0.082 | −303 | −273 | −289 | −294 | −322 | 2.70×10¹⁷ |
| 600 | 10²¹ | −0.006 | −197 | −179 | −189 | −192 | −222 | 8.75×10¹⁷ |
| 900 | 10¹⁷ | −0.778 | −1015 | −1042 | −1014 | −1014 | −1053 | 8.75×10¹³ |
| 900 | 3×10¹⁷ | −0.692 | −920 | −947 | −920 | −920 | −959 | 2.63×10¹⁴ |
| 900 | 10¹⁸ | −0.599 | −817 | −843 | −816 | −816 | −855 | 8.75×10¹⁴ |
| 900 | 3×10¹⁸ | −0.514 | −722 | −749 | −721 | −721 | −760 | 2.63×10¹⁵ |
| 900 | 10¹⁹ | −0.420 | −618 | −645 | −617 | −617 | −657 | 8.75×10¹⁵ |
| 900 | 3×10¹⁹ | −0.335 | −524 | −551 | −523 | −523 | −562 | 2.62×10¹⁶ |
| 900 | 10²⁰ | −0.240 | −420 | −448 | −419 | −419 | −458 | 8.73×10¹⁶ |
| 900 | 3×10²⁰ | −0.151 | −324 | −357 | −325 | −324 | −364 | 2.61×10¹⁷ |
| 900 | 10²¹ | −0.043 | −218 | −265 | −222 | −220 | −261 | 8.57×10¹⁷ |

With four different tenths of the k-points left out of the fit, the mean S at 300 K and 10¹⁹ electrons per cm³ is −512.9, −514.3, −513.7 and −513.8.

### Limits

The error bar on a Seebeck coefficient from the bands alone is its largest change when a tenth of the k-points is left out of the fit. That covers the sampling alone, and not the functional or the model. Spin–orbit coupling is left out of S25, though heavy elements make up much of a band edge in the run that relaxed the cell, so that side's mass is uncertain. No power factor is given for holes. The holes' conductivity mass is over 3 electron masses, so they would go only about an atomic spacing between collisions, and band transport doesn't describe them. No power factor is given for electrons. The electrons' conductivity mass is over 3 electron masses, so they would go only about an atomic spacing between collisions, and band transport doesn't describe them. The holes are so heavy that they may hop, and the Seebeck coefficient of a band then doesn't apply. The electrons are so heavy that they may hop, and the Seebeck coefficient of a band then doesn't apply. The bands are taken as rigid, and as they are at 0 K. Whether the crystal can be doped so far, or survives these temperatures, isn't decided here.
